# Compression and biaxial strain: BaTi4Ge8, polymorph S1

BaTi4Ge8 is treated as an alloy, with no charges.

## Compression and biaxial strain of BaTi4Ge8, polymorph S1

The elastic constants hold for small strains. These calculations go further, to see how the crystal stiffens under pressure, which of its bonds give way, and what it would cost to hold it to a substrate.

### The set-up

The settings and the unstrained structure are those of the elastic constants: VASP with plane waves up to 600 eV and r²SCAN+rVV10, in a cell of 26 atoms with a 11×6×3 k-mesh. In this calculation the cell at rest has no gap, so every cell's levels are filled by linear tetrahedra, whether or not its distortion opens one. There is no spin polarisation or spin–orbit coupling. Normal stresses first have the finite basis's offset taken off, which the strained cells put at 0.652 GPa, with tension positive, times the unstrained volume over the cell's own. The unstrained cell keeps a stress of 0.079 0.067 0.053 0.000 0.000 0.000 GPa, with tension positive and in the order xx, yy, zz, yz, xz, xy. All pressures, stresses and energies here are counted from the unstrained cell's. A relaxation starts from a guess in the open learned potential PET-OMat, as far as that stays near the start, and DFT takes it to forces under 10 meV/Å, or 20 after eight points. One that doesn't get there may end by repeating its best geometry. For each point the listings have VASP's last cycle, its energy in eV and its stress, and then the largest force. The stress is in kbar, in the order xx, yy, zz, xy, yz, zx, and is positive in compression, so a tenth of the mean of the first three is a pressure in GPa. The unstrained cell's last point was:

```
DAV:  14    -0.401920326570E+03   -0.21719E-07   -0.82377E-08 15184   0.395E-03
   1 F= -.40192033E+03 E0= -.40192033E+03  d E =0.000000E+00
  in kB      -7.30849    -7.19260    -7.04757     0.00000    -0.00000     0.00000
```

### Under pressure

At each pressure the cell and the atoms relax to the least enthalpy, E + PV. The cell keeps its atoms and whatever symmetry it has, so a transition that needs a larger or less symmetric one would not show. Space groups are those found within 0.01 Å.

At a target of -1.00 GPa the points were:

```
point 1
DAV:  19    -0.401899199846E+03    0.37663E-06   -0.86341E-06 24056   0.217E-02
   1 F= -.40189920E+03 E0= -.40189920E+03  d E =0.000000E+00
  in kB     -18.24097   -17.09121   -17.24306     0.00000    -0.00000     0.00000
  largest force 16.0 meV/Å
point 2
DAV:  11    -0.401901115233E+03   -0.10597E-05   -0.56864E-06 23104   0.279E-02
   1 F= -.40190112E+03 E0= -.40190112E+03  d E =0.000000E+00
  in kB     -16.85222   -17.29728   -16.86251     0.00000    -0.00000     0.00000
  largest force 5.6 meV/Å
point 3
DAV:   8    -0.401900611227E+03    0.29035E-06   -0.11550E-05 31640   0.370E-02
   1 F= -.40190061E+03 E0= -.40190061E+03  d E =0.000000E+00
  in kB     -17.42994   -17.23447   -17.09441     0.00000    -0.00000     0.00000
  largest force 3.5 meV/Å
```

The last point's cell, positions and forces are:

```
  volume of cell :      485.94
      direct lattice vectors                 reciprocal lattice vectors
     0.000000000 -3.680916448  0.000000000     0.000000000 -0.271671475  0.027529295
     7.268649138  0.000000000  0.000000000     0.137577145  0.000000000  0.000000000
    -0.000000000  1.840458224 18.162470174    -0.000000000  0.000000000  0.055058590

 POSITION                                       TOTAL-FORCE (eV/Angst)
 -----------------------------------------------------------------------------------
      3.63432     -1.84046      5.10578        -0.000000      0.000000      0.000964
      5.43755     -0.00000     16.19403        -0.000519     -0.000000     -0.001859
      3.63432     -1.84046     14.25874        -0.000000      0.000000      0.003473
      5.45751      0.00000      0.96006        -0.000692      0.000000      0.000609
      0.00000     -1.84046      5.05527        -0.000000     -0.000000     -0.001957
      1.83110     -0.00000     16.19403         0.000519     -0.000000     -0.001859
      0.00000     -1.84046     14.04775        -0.000000      0.000000      0.002753
      1.81114      0.00000      0.96006         0.000692      0.000000      0.000609
      5.48505      0.00000      5.92861        -0.000204     -0.000000      0.000508
      3.63432     -1.84046     16.77433        -0.000000      0.000000      0.000503
      4.98411     -1.84046     11.88898         0.000865      0.000000      0.000326
      5.98153     -1.84046      7.57722        -0.000413      0.000000     -0.000621
      5.42448      0.00000     13.56709        -0.000363     -0.000000     -0.001056
      3.63432     -1.84046      0.34197        -0.000000     -0.000000     -0.000279
      3.63432      0.00000      3.07178        -0.000000      0.000000      0.000629
      5.45012     -1.84046      3.03878        -0.000129     -0.000000     -0.001834
      1.78360      0.00000      5.92861         0.000204      0.000000      0.000508
      0.00000     -1.84046     16.60997        -0.000000      0.000000      0.001784
      2.28454     -1.84046     11.88898        -0.000865      0.000000      0.000326
      1.28712     -1.84046      7.57722         0.000413     -0.000000     -0.000621
      1.84417      0.00000     13.56709         0.000363     -0.000000     -0.001056
      0.00000     -1.84046      0.24114        -0.000000      0.000000      0.000869
      0.00000     -0.00000      3.03889        -0.000000      0.000000      0.000417
      1.81852     -1.84046      3.03878         0.000129     -0.000000     -0.001834
      3.63432      0.00000      9.03102        -0.000000     -0.000000     -0.000625
      0.00000     -0.00000     10.42591        -0.000000     -0.000000     -0.000678
 -----------------------------------------------------------------------------------
    total drift:                                0.000000     -0.000170      0.013087
```

At a target of 1.00 GPa the points were:

```
point 1
DAV:  19    -0.401904682293E+03   -0.76441E-06   -0.79349E-06 20456   0.169E-02
   1 F= -.40190468E+03 E0= -.40190468E+03  d E =0.000000E+00
  in kB       3.50689     2.70485     3.09380     0.00000     0.00000     0.00000
  largest force 14.1 meV/Å
point 2
DAV:  12    -0.401906464731E+03   -0.18069E-06   -0.14035E-06 18632   0.169E-02
   1 F= -.40190646E+03 E0= -.40190646E+03  d E =0.000000E+00
  in kB       2.30247     2.90875     2.86089     0.00000    -0.00000     0.00000
  largest force 5.4 meV/Å
```

The last point's cell, positions and forces are:

```
  volume of cell :      475.18
      direct lattice vectors                 reciprocal lattice vectors
     0.000000000 -3.660482494  0.000000005     0.000000000 -0.273188030  0.027806571
     7.219394076  0.000000000  0.000000000     0.138515780  0.000000000 -0.000000000
     0.000000000  1.830241272 17.981361393    -0.000000000  0.000000000  0.055613142

 POSITION                                       TOTAL-FORCE (eV/Angst)
 -----------------------------------------------------------------------------------
      3.60970     -1.83024      5.08525         0.000000      0.000000      0.001881
      5.40033      0.00000     16.02096        -0.000646     -0.000000     -0.005341
      3.60970     -1.83024     14.10375         0.000000      0.000000      0.001766
      5.42065      0.00000      0.95157        -0.001456      0.000000      0.001133
      0.00000     -1.83024      5.02108         0.000000      0.000000      0.000838
      1.81907      0.00000     16.02096         0.000646     -0.000000     -0.005341
      0.00000     -1.83024     13.88618         0.000000     -0.000000     -0.001532
      1.79875      0.00000      0.95157         0.001456      0.000000      0.001133
      5.44696      0.00000      5.88607         0.001827     -0.000000     -0.000672
      3.60970     -1.83024     16.60664         0.000000      0.000000      0.002623
      4.95172     -1.83024     11.73801        -0.001183     -0.000000     -0.002650
      5.93655     -1.83024      7.52520        -0.000893      0.000000      0.000860
      5.38694      0.00000     13.40406        -0.000054     -0.000000     -0.000547
      3.60970     -1.83024      0.34554         0.000000      0.000000      0.001682
      3.60970      0.00000      3.05631         0.000000      0.000000      0.003627
      5.41266     -1.83024      3.02083        -0.001265     -0.000000     -0.001659
      1.77243      0.00000      5.88607        -0.001827     -0.000000     -0.000672
      0.00000     -1.83024     16.43935         0.000000      0.000000      0.003736
      2.26767     -1.83024     11.73801         0.001183     -0.000000     -0.002650
      1.28284     -1.83024      7.52520         0.000893      0.000000      0.000860
      1.83245      0.00000     13.40406         0.000054     -0.000000     -0.000547
      0.00000     -1.83024      0.24225         0.000000      0.000000      0.001871
      0.00000      0.00000      3.01777         0.000000      0.000000      0.002630
      1.80674     -1.83024      3.02083         0.001265     -0.000000     -0.001659
      3.60970      0.00000      8.96371         0.000000     -0.000000     -0.000128
      0.00000      0.00000     10.29386         0.000000     -0.000000     -0.001240
 -----------------------------------------------------------------------------------
    total drift:                                0.000000     -0.000517     -0.051023
```

At a target of 2.00 GPa the points were:

```
point 1
DAV:  18    -0.401856933949E+03    0.89354E-06   -0.90503E-06 21784   0.247E-02
   1 F= -.40185693E+03 E0= -.40185693E+03  d E =0.000000E+00
  in kB      13.83038    12.27809    12.82042     0.00000     0.00000     0.00000
  largest force 25.2 meV/Å
point 2
DAV:  13    -0.401861888157E+03    0.39086E-06   -0.22274E-06 20272   0.208E-02
   1 F= -.40186189E+03 E0= -.40186189E+03  d E =0.000000E+00
  in kB      12.39076    13.22259    13.12769     0.00000    -0.00000     0.00000
  largest force 10.6 meV/Å
point 3
DAV:   9    -0.401862382805E+03   -0.79470E-06   -0.80132E-06 28008   0.341E-02
   1 F= -.40186238E+03 E0= -.40186238E+03  d E =0.000000E+00
  in kB      12.56718    12.62625    12.76566     0.00000     0.00000     0.00000
  largest force 3.7 meV/Å
```

The last point's cell, positions and forces are:

```
  volume of cell :      470.30
      direct lattice vectors                 reciprocal lattice vectors
     0.000000000 -3.651917004  0.000000005     0.000000000 -0.273828786  0.027929460
     7.193541449  0.000000000  0.000000000     0.139013587  0.000000000 -0.000000000
     0.000000000  1.825958527 17.902243952    -0.000000000  0.000000000  0.055858919

 POSITION                                       TOTAL-FORCE (eV/Angst)
 -----------------------------------------------------------------------------------
      3.59677     -1.82596      5.07488         0.000000      0.000000      0.000729
      5.38090      0.00000     15.94502        -0.001374      0.000000      0.003439
      3.59677     -1.82596     14.03718         0.000000      0.000000      0.002849
      5.40131      0.00000      0.94732         0.000810     -0.000000     -0.001622
      0.00000     -1.82596      5.00508         0.000000      0.000000      0.000252
      1.81264      0.00000     15.94502         0.001374      0.000000      0.003439
      0.00000     -1.82596     13.81648         0.000000     -0.000000     -0.000439
      1.79223      0.00000      0.94732        -0.000810     -0.000000     -0.001622
      5.42729      0.00000      5.86677         0.000499     -0.000000     -0.000421
      3.59677     -1.82596     16.53434         0.000000     -0.000000     -0.001398
      4.93530     -1.82596     11.67424        -0.000643     -0.000000     -0.000934
      5.91263     -1.82596      7.50116         0.000140      0.000000      0.000192
      5.36751      0.00000     13.33490        -0.000392      0.000000      0.001335
      3.59677     -1.82596      0.34747         0.000000      0.000000      0.000421
      3.59677      0.00000      3.04870         0.000000     -0.000000     -0.001976
      5.39292     -1.82596      3.01160         0.000254      0.000000      0.001011
      1.76625      0.00000      5.86677        -0.000499     -0.000000     -0.000421
      0.00000     -1.82596     16.36566         0.000000     -0.000000     -0.003640
      2.25824     -1.82596     11.67424         0.000643     -0.000000     -0.000934
      1.28091     -1.82596      7.50116        -0.000140      0.000000      0.000192
      1.82603      0.00000     13.33490         0.000392      0.000000      0.001335
      0.00000     -1.82596      0.24249         0.000000     -0.000000     -0.000617
      0.00000      0.00000      3.00873         0.000000     -0.000000     -0.000508
      1.80062     -1.82596      3.01160        -0.000254      0.000000      0.001011
      3.59677      0.00000      8.93249         0.000000     -0.000000     -0.000205
      0.00000      0.00000     10.23735         0.000000     -0.000000     -0.001470
 -----------------------------------------------------------------------------------
    total drift:                                0.000000      0.000871     -0.011313
```

At a target of 4.00 GPa the points were:

```
point 1
DAV:  21    -0.401683271784E+03   -0.31842E-06   -0.29085E-06 23096   0.114E-02
   1 F= -.40168327E+03 E0= -.40168327E+03  d E =0.000000E+00
  in kB      35.19278    32.08028    32.90208     0.00000     0.00000     0.00000
  largest force 43.5 meV/Å
point 2
DAV:  13    -0.401701000719E+03    0.91859E-07   -0.62813E-06 25336   0.282E-02
   1 F= -.40170100E+03 E0= -.40170100E+03  d E =0.000000E+00
  in kB      31.51840    32.90805    32.52071     0.00000    -0.00000     0.00000
  largest force 17.1 meV/Å
point 3
DAV:  11    -0.401698085427E+03   -0.10710E-05   -0.21589E-06 19104   0.232E-02
   1 F= -.40169809E+03 E0= -.40169809E+03  d E =0.000000E+00
  in kB      32.42130    32.41035    32.59374     0.00000     0.00000     0.00000
  largest force 3.4 meV/Å
```

The last point's cell, positions and forces are:

```
  volume of cell :      461.32
      direct lattice vectors                 reciprocal lattice vectors
    -0.000000000 -3.635314511  0.000000005     0.000000000 -0.275079363  0.028162379
     7.147597689  0.000000000  0.000000000     0.139907147  0.000000000  0.000000000
    -0.000000000  1.817657280 17.754181934    -0.000000000  0.000000000  0.056324758

 POSITION                                       TOTAL-FORCE (eV/Angst)
 -----------------------------------------------------------------------------------
      3.57380     -1.81766      5.05492         0.000000     -0.000000     -0.002102
      5.34607      0.00000     15.80469        -0.001270      0.000000      0.003152
      3.57380     -1.81766     13.91333         0.000000      0.000000      0.002177
      5.36723      0.00000      0.93948         0.000649     -0.000000     -0.002086
      0.00000     -1.81766      4.97478         0.000000     -0.000000     -0.000601
      1.80152      0.00000     15.80469         0.001270      0.000000      0.003152
      0.00000     -1.81766     13.68667         0.000000     -0.000000     -0.000235
      1.78037      0.00000      0.93948        -0.000649     -0.000000     -0.002086
      5.39220      0.00000      5.82838         0.000150     -0.000000     -0.000782
      3.57380     -1.81766     16.39939         0.000000     -0.000000     -0.000498
      4.90680     -1.81766     11.55597        -0.001761     -0.000000     -0.000081
      5.86957     -1.81766      7.45547        -0.000536      0.000000      0.000722
      5.33269      0.00000     13.20597         0.000622      0.000000      0.001052
      3.57380     -1.81766      0.35123         0.000000     -0.000000     -0.000170
      3.57380      0.00000      3.03368         0.000000     -0.000000     -0.001105
      5.35795     -1.81766      2.99426        -0.000686      0.000000      0.001114
      1.75540      0.00000      5.82838        -0.000150     -0.000000     -0.000782
      0.00000     -1.81766     16.22689         0.000000     -0.000000     -0.001152
      2.24079     -1.81766     11.55597         0.001761     -0.000000     -0.000081
      1.27802     -1.81766      7.45547         0.000536      0.000000      0.000722
      1.81491      0.00000     13.20597        -0.000622      0.000000      0.001052
      0.00000     -1.81766      0.24257         0.000000     -0.000000     -0.000294
      0.00000      0.00000      2.99137         0.000000     -0.000000     -0.000469
      1.78965     -1.81766      2.99426         0.000686      0.000000      0.001114
      3.57380      0.00000      8.87277         0.000000     -0.000000     -0.000898
      0.00000      0.00000     10.13336         0.000000     -0.000000     -0.000837
 -----------------------------------------------------------------------------------
    total drift:                                0.000000      0.001970      0.001779
```

At a target of 7.00 GPa the points were:

```
point 1
DAV:  19    -0.401264890873E+03   -0.72645E-06   -0.69241E-06 25008   0.247E-02
   1 F= -.40126489E+03 E0= -.40126489E+03  d E =0.000000E+00
  in kB      66.56327    60.57969    62.50774     0.00000     0.00000     0.00000
  largest force 50.8 meV/Å
point 2
DAV:  13    -0.401301596319E+03    0.10907E-07   -0.11720E-05 30008   0.373E-02
   1 F= -.40130160E+03 E0= -.40130160E+03  d E =0.000000E+00
  in kB      61.11807    63.30111    62.37881     0.00000    -0.00000     0.00000
  largest force 23.6 meV/Å
point 3
DAV:  10    -0.401297674602E+03   -0.12039E-05   -0.11039E-05 27120   0.352E-02
   1 F= -.40129767E+03 E0= -.40129767E+03  d E =0.000000E+00
  in kB      62.30490    62.32355    62.40594     0.00000     0.00000     0.00000
  largest force 2.7 meV/Å
```

The last point's cell, positions and forces are:

```
  volume of cell :      449.45
      direct lattice vectors                 reciprocal lattice vectors
     0.000000000 -3.612772210  0.000000005     0.000000000 -0.276795752  0.028472624
     7.084297481  0.000000000  0.000000000     0.141157257  0.000000000 -0.000000000
     0.000000000  1.806386130 17.560727807    -0.000000000  0.000000000  0.056945248

 POSITION                                       TOTAL-FORCE (eV/Angst)
 -----------------------------------------------------------------------------------
      3.54215     -1.80639      5.02811         0.000000     -0.000000     -0.000075
      5.29817      0.00000     15.62273         0.000212      0.000000      0.000661
      3.54215     -1.80639     13.75218         0.000000      0.000000      0.001530
      5.31985      0.00000      0.92963        -0.000013     -0.000000     -0.001807
      0.00000     -1.80639      4.93371         0.000000      0.000000      0.000691
      1.78612      0.00000     15.62273        -0.000212      0.000000      0.000661
      0.00000     -1.80639     13.51975         0.000000     -0.000000     -0.001771
      1.76445      0.00000      0.92963         0.000013     -0.000000     -0.001807
      5.34410      0.00000      5.77576         0.002273     -0.000000     -0.000351
      3.54215     -1.80639     16.22293         0.000000      0.000000      0.001851
      4.86719     -1.80639     11.40294        -0.001913     -0.000000     -0.000753
      5.81053     -1.80639      7.39332        -0.000383      0.000000      0.001022
      5.28498      0.00000     13.03909         0.001398      0.000000      0.000788
      3.54215     -1.80639      0.35519         0.000000      0.000000      0.000315
      3.54215      0.00000      3.01588         0.000000     -0.000000     -0.001220
      5.30944     -1.80639      2.97007        -0.000787     -0.000000     -0.000196
      1.74020      0.00000      5.77576        -0.002273     -0.000000     -0.000351
      0.00000     -1.80639     16.04715         0.000000      0.000000      0.001895
      2.21711     -1.80639     11.40294         0.001913     -0.000000     -0.000753
      1.27376     -1.80639      7.39332         0.000383      0.000000      0.001022
      1.79932      0.00000     13.03909        -0.001398      0.000000      0.000788
      0.00000     -1.80639      0.24404         0.000000     -0.000000     -0.000998
      0.00000      0.00000      2.96750         0.000000     -0.000000     -0.001158
      1.77486     -1.80639      2.97007         0.000787     -0.000000     -0.000196
      3.54215      0.00000      8.79124         0.000000     -0.000000     -0.002530
      0.00000      0.00000     10.00065         0.000000      0.000000      0.002743
 -----------------------------------------------------------------------------------
    total drift:                                0.000000      0.002017     -0.038001
```

Together, the points are:

| pressure (GPa) | volume (Å³/atom) | energy (meV/atom) | a, b, c (Å) | space group | Ba–Ba (Å) | Ba–Ge (Å) | Ge–Ge (Å) | Ge–Ti (Å) |
| --- | --- | --- | --- | --- | --- | --- | --- | --- |
| -1.015 | 18.690 | 0.76 | 7.2686, 3.6809, 36.3249 | Amm2 | 3.7869 | 3.5018 | 2.5616 | 2.7184 |
| 0.000 | 18.473 | 0.00 | 7.2425, 3.6707, 36.1343 | Amm2 | 3.7692 | 3.4774 | 2.5538 | 2.7106 |
| 0.994 | 18.276 | 0.53 | 7.2194, 3.6605, 35.9627 | Amm2 | 3.7537 | 3.4567 | 2.5465 | 2.7030 |
| 1.997 | 18.088 | 2.23 | 7.1935, 3.6519, 35.8045 | Amm2 | 3.7390 | 3.4374 | 2.5395 | 2.6956 |
| 3.993 | 17.743 | 8.55 | 7.1476, 3.6353, 35.5084 | Amm2 | 3.7125 | 3.4023 | 2.5265 | 2.6816 |
| 6.998 | 17.286 | 23.95 | 7.0843, 3.6128, 35.1215 | Amm2 | 3.6778 | 3.3571 | 2.5090 | 2.6625 |

By 7.00 GPa the crystal's lengths have changed by -2.19% on average, and its mean bond lengths by -2.42% for Ba–Ba, -3.46% for Ba–Ge, -1.76% for Ge–Ge and -1.77% for Ge–Ti. The columns of bonds follow the same pairs of atoms at every pressure, those that at rest are within 1.2 times an atom's nearest distance and under 1 Å longer than the sum of the covalent radii.

The Birch–Murnaghan equation of third order is P = (3K/2)(x⁷ − x⁵)[1 + (3/4)(K′ − 4)(x² − 1)], with x = (V₀/V)^(1/3). With V₀ held at 18.473 Å³/atom, a fit to 6 points gives K = 90.0 ± 0.2 GPa and K′ = 4.75 ± 0.07, where the error bars are the standard errors of the fit. It returns the pressures -1.020 0.000 0.990 1.993 3.994 6.998 GPa, and misses none by more than 0.005. The same equation fitted to the energies, with V₀ free, gives V₀ = 18.463 Å³/atom, K = 90.7 GPa and K′ = 4.51. A single crystal under pressure has the same stress everywhere, so K should equal Reuss's bound from the elastic tensor, which is 89.7 GPa.

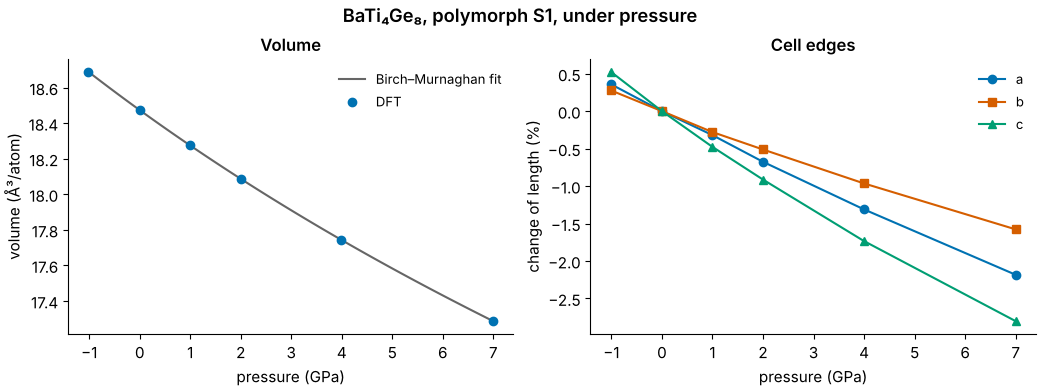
The volume of polymorph S1 against pressure (left), and the change in its cell's edges (right). That is the conventional Amm2 cell of these runs, whose a, b and c at rest are 7.24, 3.67 and 36.13 Å. At 7.00 GPa the volume is 6.4% smaller than at rest.

### As a strained film

The (0 0 1) planes are the lattice's most widely spaced, with the normal (0.00, 0.00, 1.00), and are the one orientation tried for a film. That plane is stretched or squeezed equally in all directions, as a substrate would hold it, with a positive misfit for a stretch, while the atoms, the thickness and the tilt of the cell's third axis relax. The cell is bulk crystal, with no surface or interface.

At a misfit of -3.0% the points were:

```
point 1
DAV:  19    -0.401256376172E+03   -0.68722E-06   -0.12315E-05 22664   0.359E-02
   1 F= -.40125638E+03 E0= -.40125638E+03  d E =0.000000E+00
  in kB      63.02855    69.60048   -13.10515     0.00000    -0.00000     0.00000
  largest force 143.0 meV/Å
point 2
DAV:  16    -0.401269204749E+03    0.35317E-07   -0.37844E-06 23016   0.200E-02
   1 F= -.40126920E+03 E0= -.40126920E+03  d E =0.000000E+00
  in kB      66.09484    74.24651    -6.01179     0.00000    -0.00000     0.00000
  largest force 28.8 meV/Å
point 3
DAV:  12    -0.401269868060E+03   -0.34831E-06   -0.97613E-06 30880   0.282E-02
   1 F= -.40126987E+03 E0= -.40126987E+03  d E =0.000000E+00
  in kB      65.51113    73.40456    -7.49826     0.00000    -0.00000     0.00000
  largest force 9.2 meV/Å
```

The last point's cell, positions and forces are:

```
  volume of cell :      460.65
      direct lattice vectors                 reciprocal lattice vectors
     0.000000000 -3.560566100  0.000000005     0.000000000 -0.280854216  0.027150538
     7.025181200  0.000000000  0.000000000     0.142345083  0.000000000 -0.000000000
     0.000000000  1.780283075 18.415841406    -0.000000000  0.000000000  0.054301076

 POSITION                                       TOTAL-FORCE (eV/Angst)
 -----------------------------------------------------------------------------------
      3.51259     -1.78028      5.16820         0.000000     -0.000000     -0.000622
      5.25884      0.00000     16.37537        -0.004165      0.000000      0.002321
      3.51259     -1.78028     14.48571         0.000000      0.000000      0.009228
      5.27764      0.00000      0.98749         0.000351     -0.000000     -0.001463
      0.00000     -1.78028      5.13040         0.000000     -0.000000     -0.003493
      1.76634      0.00000     16.37537         0.004165      0.000000      0.002321
      0.00000     -1.78028     14.28398         0.000000     -0.000000     -0.002876
      1.74754      0.00000      0.98749        -0.000351     -0.000000     -0.001463
      5.29070      0.00000      6.02188         0.000592     -0.000000     -0.000737
      3.51259     -1.78028     17.01010         0.000000      0.000000      0.001422
      4.80690     -1.78028     12.04509         0.000328     -0.000000     -0.002209
      5.76667     -1.78028      7.69166        -0.000936      0.000000      0.001029
      5.23892      0.00000     13.74068        -0.004723      0.000000      0.002637
      3.51259     -1.78028      0.33147         0.000000      0.000000      0.000871
      3.51259      0.00000      3.11216         0.000000      0.000000      0.000231
      5.26891     -1.78028      3.07931         0.000306      0.000000      0.001372
      1.73448      0.00000      6.02188        -0.000592     -0.000000     -0.000737
      0.00000     -1.78028     16.86086         0.000000     -0.000000     -0.003434
      2.21828     -1.78028     12.04509        -0.000328     -0.000000     -0.002209
      1.25851     -1.78028      7.69166         0.000936      0.000000      0.001029
      1.78626      0.00000     13.74068         0.004723      0.000000      0.002637
      0.00000     -1.78028      0.23637         0.000000     -0.000000     -0.000607
      0.00000      0.00000      3.09304         0.000000     -0.000000     -0.001627
      1.75627     -1.78028      3.07931        -0.000306      0.000000      0.001372
      3.51259      0.00000      9.18227         0.000000      0.000000      0.001032
      0.00000      0.00000     10.55218         0.000000     -0.000000     -0.006025
 -----------------------------------------------------------------------------------
    total drift:                                0.000000      0.000041     -0.004220
```

At a misfit of -1.5% the points were:

```
point 1
DAV:  19    -0.401763576772E+03    0.24487E-06   -0.41884E-06 19776   0.252E-02
   1 F= -.40176358E+03 E0= -.40176358E+03  d E =0.000000E+00
  in kB      25.19645    29.41399    -9.86920     0.00000     0.00000     0.00000
  largest force 76.2 meV/Å
point 2
DAV:  14    -0.401767214230E+03   -0.59496E-06   -0.26854E-06 20448   0.246E-02
   1 F= -.40176721E+03 E0= -.40176721E+03  d E =0.000000E+00
  in kB      27.03151    31.21750    -5.76299     0.00000     0.00000     0.00000
  largest force 21.4 meV/Å
point 3
DAV:  12    -0.401767168888E+03    0.27652E-06   -0.30638E-06 21024   0.267E-02
   1 F= -.40176717E+03 E0= -.40176717E+03  d E =0.000000E+00
  in kB      26.47535    30.56109    -7.25732     0.00000     0.00000     0.00000
  largest force 7.8 meV/Å
```

The last point's cell, positions and forces are:

```
  volume of cell :      470.44
      direct lattice vectors                 reciprocal lattice vectors
     0.000000000 -3.615626400 -0.000000000     0.000000000 -0.276577248  0.027414185
     7.133818000  0.000000000  0.000000000     0.140177392  0.000000000 -0.000000000
     0.000000000  1.807813200 18.238732796     0.000000000 -0.000000000  0.054828371

 POSITION                                       TOTAL-FORCE (eV/Angst)
 -----------------------------------------------------------------------------------
      3.56691     -1.80781      5.13245        -0.000000      0.000000     -0.002430
      5.33813      0.00000     16.23823        -0.002228     -0.000000      0.005112
      3.56691     -1.80781     14.32964        -0.000000     -0.000000      0.007803
      5.35785      0.00000      0.97028         0.000515      0.000000     -0.001059
      0.00000     -1.80781      5.08323        -0.000000     -0.000000     -0.002399
      1.79569      0.00000     16.23823         0.002228      0.000000      0.005112
      0.00000     -1.80781     14.11834        -0.000000      0.000000     -0.003709
      1.77597      0.00000      0.97028        -0.000515      0.000000     -0.001059
      5.37784     -0.00000      5.96353         0.000559      0.000000     -0.002450
      3.56691     -1.80781     16.84502        -0.000000     -0.000000     -0.000918
      4.88394     -1.80781     11.92411         0.001861      0.000000     -0.000753
      5.86234     -1.80781      7.62039         0.000568      0.000000      0.000252
      5.32078      0.00000     13.60930        -0.002016     -0.000000      0.000686
      3.56691     -1.80781      0.33733        -0.000000      0.000000      0.001446
      3.56691      0.00000      3.08948        -0.000000     -0.000000     -0.000196
      5.34967     -1.80781      3.05332        -0.000662      0.000000     -0.000125
      1.75598     -0.00000      5.96353        -0.000559      0.000000     -0.002450
      0.00000     -1.80781     16.68548        -0.000000     -0.000000     -0.000557
      2.24988     -1.80781     11.92411        -0.001861      0.000000     -0.000753
      1.27148     -1.80781      7.62039        -0.000568     -0.000000      0.000252
      1.81304      0.00000     13.60930         0.002016     -0.000000      0.000686
      0.00000     -1.80781      0.23987        -0.000000     -0.000000     -0.000908
      0.00000      0.00000      3.06059        -0.000000     -0.000000     -0.000506
      1.78415     -1.80781      3.05332         0.000662      0.000000     -0.000125
      3.56691      0.00000      9.08563        -0.000000     -0.000000     -0.000184
      0.00000     -0.00000     10.45498        -0.000000      0.000000     -0.000767
 -----------------------------------------------------------------------------------
    total drift:                                0.000000      0.001046     -0.024249
```

At a misfit of +1.5% the points were:

```
point 1
DAV:  20    -0.401769506923E+03    0.12778E-05   -0.74681E-06 20088   0.258E-02
   1 F= -.40176951E+03 E0= -.40176951E+03  d E =0.000000E+00
  in kB     -35.65883   -38.67290    -6.48588     0.00000    -0.00000     0.00000
  largest force 92.3 meV/Å
point 2
DAV:  15    -0.401772954858E+03    0.57305E-06   -0.50117E-06 25536   0.267E-02
   1 F= -.40177295E+03 E0= -.40177295E+03  d E =0.000000E+00
  in kB     -36.02375   -39.16832    -7.40834     0.00000    -0.00000     0.00000
  largest force 19.9 meV/Å
point 3
DAV:  10    -0.401773087298E+03   -0.12499E-06   -0.39047E-06 21664   0.255E-02
   1 F= -.40177309E+03 E0= -.40177309E+03  d E =0.000000E+00
  in kB     -36.11986   -39.15991    -7.24348     0.00000    -0.00000     0.00000
  largest force 6.2 meV/Å
point 4
DAV:  10    -0.401773124628E+03   -0.10259E-05   -0.31270E-06 20856   0.252E-02
   1 F= -.40177312E+03 E0= -.40177312E+03  d E =0.000000E+00
  in kB     -35.99476   -39.07210    -6.79486     0.00000    -0.00000     0.00000
  largest force 3.7 meV/Å
```

The last point's cell, positions and forces are:

```
  volume of cell :      490.03
      direct lattice vectors                 reciprocal lattice vectors
     0.000000000 -3.725747000 -0.000000000     0.000000000 -0.268402551  0.027945590
     7.351091600  0.000000000  0.000000000     0.136034218  0.000000000 -0.000000000
     0.000000000  1.862873500 17.891910512     0.000000000 -0.000000000  0.055891181

 POSITION                                       TOTAL-FORCE (eV/Angst)
 -----------------------------------------------------------------------------------
      3.67555     -1.86287      5.05828         0.000000     -0.000000     -0.001016
      5.49786      0.00000     15.95879        -0.000542     -0.000000     -0.002296
      3.67555     -1.86287     14.01679         0.000000     -0.000000     -0.000925
      5.51734      0.00000      0.94192         0.000923      0.000000      0.002519
      0.00000     -1.86287      4.99229         0.000000      0.000000     -0.001540
      1.85323      0.00000     15.95879         0.000542     -0.000000     -0.002296
      0.00000     -1.86287     13.80827         0.000000     -0.000000     -0.002202
      1.83375      0.00000      0.94192        -0.000923      0.000000      0.002519
      5.55120      0.00000      5.85005        -0.000453      0.000000      0.000483
      3.67555     -1.86287     16.52405         0.000000     -0.000000      0.000357
      5.06083     -1.86287     11.69050         0.000949      0.000000      0.000501
      6.04847     -1.86287      7.47898         0.002134      0.000000      0.003024
      5.49085      0.00000     13.34473        -0.002119     -0.000000      0.001257
      3.67555     -1.86287      0.35140         0.000000     -0.000000     -0.000647
      3.67555      0.00000      3.03994         0.000000     -0.000000     -0.000915
      5.50991     -1.86287      3.00675        -0.000299     -0.000000     -0.000844
      1.79989      0.00000      5.85005         0.000453     -0.000000      0.000483
      0.00000     -1.86287     16.35699         0.000000     -0.000000     -0.001601
      2.29027     -1.86287     11.69050        -0.000949      0.000000      0.000501
      1.30262     -1.86287      7.47898        -0.002134      0.000000      0.003024
      1.86025      0.00000     13.34473         0.002119      0.000000      0.001257
      0.00000     -1.86287      0.24453         0.000000     -0.000000     -0.002446
      0.00000      0.00000      2.99678         0.000000      0.000000     -0.000096
      1.84118     -1.86287      3.00675         0.000299     -0.000000     -0.000844
      3.67555     -0.00000      8.91406         0.000000      0.000000      0.003031
      0.00000      0.00000     10.24293         0.000000     -0.000000     -0.001289
 -----------------------------------------------------------------------------------
    total drift:                                0.000000     -0.000440     -0.041463
```

At a misfit of +3.0% the points were:

```
point 1
DAV:  21    -0.401368825791E+03   -0.54779E-06   -0.84490E-06 20000   0.175E-02
   1 F= -.40136883E+03 E0= -.40136883E+03  d E =0.000000E+00
  in kB     -56.33097   -63.22433    -8.17076     0.00000     0.00000     0.00000
  largest force 163.9 meV/Å
point 2
DAV:  18    -0.401379964845E+03   -0.37632E-06   -0.25549E-06 21816   0.199E-02
   1 F= -.40137996E+03 E0= -.40137996E+03  d E =0.000000E+00
  in kB     -57.29906   -64.14393    -7.20831     0.00000     0.00000     0.00000
  largest force 20.6 meV/Å
point 3
DAV:  10    -0.401380224205E+03    0.14793E-06   -0.53286E-06 24096   0.373E-02
   1 F= -.40138022E+03 E0= -.40138022E+03  d E =0.000000E+00
  in kB     -57.32073   -64.18674    -7.05192     0.00000     0.00000     0.00000
  largest force 2.5 meV/Å
```

The last point's cell, positions and forces are:

```
  volume of cell :      499.11
      direct lattice vectors                 reciprocal lattice vectors
     0.000000000 -3.780807300  0.000000005     0.000000000 -0.264493776  0.028254330
     7.459728400  0.000000000  0.000000000     0.134053138  0.000000000 -0.000000000
     0.000000000  1.890403675 17.696403093    -0.000000000  0.000000000  0.056508659

 POSITION                                       TOTAL-FORCE (eV/Angst)
 -----------------------------------------------------------------------------------
      3.72986     -1.89040      5.01274         0.000000      0.000000      0.001329
      5.57874      0.00000     15.80191        -0.001316      0.000000      0.000645
      3.72986     -1.89040     13.82892         0.000000      0.000000      0.002460
      5.59778      0.00000      0.91971        -0.000609     -0.000000     -0.001022
      0.00000     -1.89040      4.93959         0.000000      0.000000      0.001840
      1.88099      0.00000     15.80191         0.001316      0.000000      0.000645
      0.00000     -1.89040     13.63730         0.000000     -0.000000     -0.001254
      1.86195      0.00000      0.91971         0.000609     -0.000000     -0.001022
      5.63468      0.00000      5.78548         0.001050      0.000000      0.001256
      3.72986     -1.89040     16.33456         0.000000      0.000000      0.000765
      5.18875     -1.89040     11.56985        -0.000520     -0.000000     -0.001823
      6.13285     -1.89040      7.39630         0.000741     -0.000000     -0.001844
      5.58268      0.00000     13.20334        -0.000728      0.000000      0.000015
      3.72986     -1.89040      0.35354         0.000000      0.000000      0.001414
      3.72986      0.00000      3.00714         0.000000      0.000000      0.000253
      5.58841     -1.89040      2.97906         0.000369      0.000000      0.000606
      1.82504      0.00000      5.78548        -0.001050      0.000000      0.001256
      0.00000     -1.89040     16.17563         0.000000      0.000000      0.000764
      2.27098     -1.89040     11.56985         0.000520     -0.000000     -0.001823
      1.32688     -1.89040      7.39630        -0.000741     -0.000000     -0.001844
      1.87705      0.00000     13.20334         0.000728      0.000000      0.000015
      0.00000     -1.89040      0.25118         0.000000     -0.000000     -0.002311
      0.00000      0.00000      2.95954         0.000000      0.000000      0.000854
      1.87132     -1.89040      2.97906        -0.000369      0.000000      0.000606
      3.72986      0.00000      8.84547         0.000000     -0.000000     -0.001325
      0.00000      0.00000     10.10435         0.000000     -0.000000     -0.000456
 -----------------------------------------------------------------------------------
    total drift:                                0.000000     -0.001166      0.020440
```

The stress that the unstrained cell keeps does work on any strain, which would favour one sign. So the strain energy is the energy less V₀ σ₀:ε, where ε is the whole strain of the relaxed cell. Together, the points are:

| misfit (%) | energy (meV/atom) | strain energy (meV/atom) | from the elastic tensor (meV/atom) | mean tension in the plane (GPa) | strain along the normal (%) | space group |
| --- | --- | --- | --- | --- | --- | --- |
| -3.0 | 25.02 | 25.41 | 22.96 | -7.699 | 1.93 | Amm2 |
| -1.5 | 5.89 | 6.09 | 5.74 | -3.591 | 0.95 | Amm2 |
| 0.0 | 0.00 | 0.00 | 0.00 | 0.000 | 0.00 | Amm2 |
| 1.5 | 5.66 | 5.47 | 5.74 | 3.041 | -0.97 | Amm2 |
| 3.0 | 20.77 | 20.39 | 22.96 | 5.375 | -2.05 | Amm2 |

The elastic tensor gives this plane a biaxial modulus M of 221.3 GPa, an energy of M e² per volume, and a strain along the normal of -0.63 e. The strain energies depart from that as the response stops being linear.

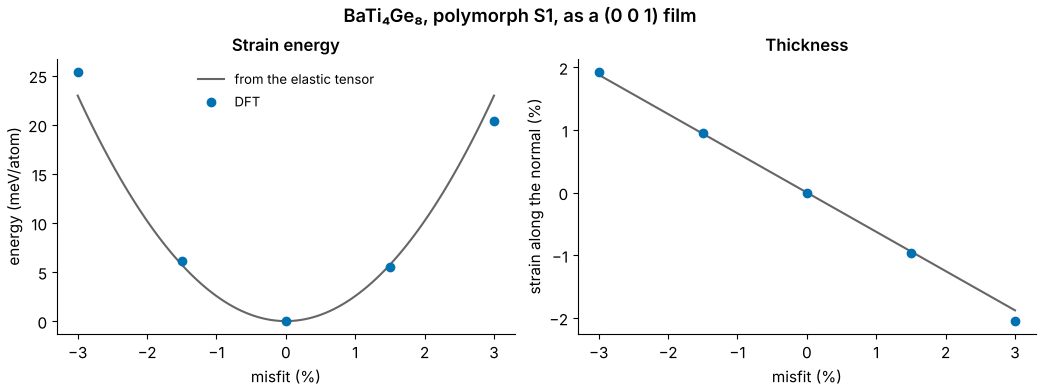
The strain energy of polymorph S1 when its (0 0 1) plane is stretched or squeezed equally in all directions (left), and its strain along the normal (right). The grey lines are what the elastic tensor predicts.

### How far to trust it

The error bars are those of the fits, and leave out the functional's error and the effect of temperature. These runs follow this polymorph alone, in its own cell and symmetry, so they would miss most transitions.
